# Local structure and the atoms' vibrations: Sr3V5F26, polymorph S2

The nominal charges in Sr3V5F26 are Sr +2, V +4 and F -1.

The phonons here are calculated in the learned interatomic potential that was used for the structure search.

Total scattering and X-ray absorption fine structure see distances between atoms, blurred by vibration. Neighbours tend to move together, so the blur is less than their separate motions would give. For two atoms joined by the unit vector d, the mean square relative displacement is σ² = d·U₁·d + d·U₂·d − 2⟨(d·u₁)(d·u₂)⟩, where U is an atom's own mean square displacement and the last term is summed over all the phonons with their phases.

## Polymorph S2

The phonons are the learned potential's, from a supercell of 2992 atoms and a mesh of 12×8×6 wave vectors. Distances are those of its static structure, with no thermal expansion.

### Near contacts

Each row is a set of contacts that symmetry makes equal, in the first shell of its two elements. Two elements are listed if their shortest distance is within 1.25 times the larger of their nearest-neighbour distances. A shell ends at the widest gap in their distances that begins within 1.35 times the shortest. σ² is in Å². The last column is the share of the two atoms' separate motion at 300 K that their moving together removes.

| Pair | Length (Å) | In the primitive cell | σ² at 20 K | σ² at 100 K | σ² at 200 K | σ² at 300 K | σ² at 450 K | σ² at 600 K | Correlation |
| --- | --- | --- | --- | --- | --- | --- | --- | --- | --- |
| V–F | 1.750 | 1 | 0.0018 | 0.0019 | 0.0020 | 0.0021 | 0.0026 | 0.0031 | 93% |
| V–F | 1.752 | 1 | 0.0018 | 0.0018 | 0.0019 | 0.0021 | 0.0025 | 0.0030 | 92% |
| V–F | 1.758 | 1 | 0.0018 | 0.0018 | 0.0019 | 0.0020 | 0.0024 | 0.0029 | 89% |
| V–F | 1.764 | 1 | 0.0018 | 0.0018 | 0.0019 | 0.0021 | 0.0024 | 0.0029 | 89% |
| V–F | 1.769 | 1 | 0.0019 | 0.0019 | 0.0020 | 0.0022 | 0.0026 | 0.0031 | 91% |
| V–F | 1.771 | 1 | 0.0019 | 0.0020 | 0.0021 | 0.0023 | 0.0028 | 0.0034 | 93% |
| V–F | 1.772 | 1 | 0.0019 | 0.0019 | 0.0019 | 0.0021 | 0.0025 | 0.0030 | 89% |
| V–F | 1.777 | 1 | 0.0020 | 0.0020 | 0.0021 | 0.0023 | 0.0027 | 0.0033 | 92% |
| V–F | 1.785 | 1 | 0.0020 | 0.0020 | 0.0021 | 0.0023 | 0.0028 | 0.0034 | 91% |
| V–F | 1.794 | 1 | 0.0019 | 0.0019 | 0.0019 | 0.0021 | 0.0025 | 0.0030 | 88% |
| V–F | 1.796 | 1 | 0.0019 | 0.0019 | 0.0020 | 0.0022 | 0.0026 | 0.0031 | 89% |
| V–F | 1.800 | 1 | 0.0019 | 0.0020 | 0.0020 | 0.0022 | 0.0027 | 0.0032 | 89% |
| V–F | 1.806 | 1 | 0.0019 | 0.0019 | 0.0020 | 0.0022 | 0.0026 | 0.0031 | 87% |
| V–F | 1.810 | 1 | 0.0022 | 0.0022 | 0.0024 | 0.0027 | 0.0033 | 0.0041 | 86% |
| V–F | 1.815 | 1 | 0.0020 | 0.0020 | 0.0021 | 0.0023 | 0.0027 | 0.0033 | 91% |
| V–F | 1.829 | 1 | 0.0021 | 0.0021 | 0.0023 | 0.0025 | 0.0031 | 0.0038 | 87% |
| V–F | 1.837 | 1 | 0.0021 | 0.0021 | 0.0023 | 0.0026 | 0.0032 | 0.0039 | 86% |
| V–F | 1.840 | 1 | 0.0021 | 0.0022 | 0.0023 | 0.0025 | 0.0031 | 0.0038 | 88% |
| V–F | 1.848 | 1 | 0.0022 | 0.0022 | 0.0024 | 0.0027 | 0.0033 | 0.0041 | 87% |
| V–F | 1.852 | 1 | 0.0022 | 0.0022 | 0.0023 | 0.0026 | 0.0032 | 0.0039 | 88% |
| V–F | 1.875 | 1 | 0.0024 | 0.0024 | 0.0027 | 0.0031 | 0.0040 | 0.0050 | 85% |
| V–F | 1.890 | 1 | 0.0024 | 0.0025 | 0.0027 | 0.0032 | 0.0040 | 0.0050 | 82% |
| V–F | 1.904 | 1 | 0.0025 | 0.0025 | 0.0028 | 0.0033 | 0.0043 | 0.0054 | 83% |
| V–F | 1.929 | 1 | 0.0026 | 0.0026 | 0.0029 | 0.0034 | 0.0044 | 0.0055 | 86% |
| V–F | 1.933 | 1 | 0.0027 | 0.0028 | 0.0032 | 0.0038 | 0.0051 | 0.0064 | 78% |
| V–F | 1.954 | 1 | 0.0027 | 0.0028 | 0.0032 | 0.0039 | 0.0051 | 0.0064 | 77% |
| V–F | 1.954 | 1 | 0.0026 | 0.0027 | 0.0031 | 0.0037 | 0.0049 | 0.0061 | 80% |
| V–F | 1.962 | 1 | 0.0027 | 0.0029 | 0.0033 | 0.0040 | 0.0053 | 0.0068 | 80% |
| V–F | 1.975 | 1 | 0.0027 | 0.0028 | 0.0033 | 0.0040 | 0.0052 | 0.0066 | 77% |
| V–F | 1.983 | 1 | 0.0028 | 0.0030 | 0.0034 | 0.0042 | 0.0056 | 0.0071 | 77% |
| Sr–F | 2.350 | 1 | 0.0030 | 0.0033 | 0.0044 | 0.0057 | 0.0080 | 0.0103 | 74% |
| Sr–F | 2.388 | 1 | 0.0034 | 0.0038 | 0.0051 | 0.0067 | 0.0094 | 0.0123 | 70% |
| Sr–F | 2.426 | 1 | 0.0037 | 0.0046 | 0.0068 | 0.0093 | 0.0133 | 0.0174 | 68% |
| Sr–F | 2.444 | 1 | 0.0034 | 0.0041 | 0.0059 | 0.0079 | 0.0112 | 0.0147 | 59% |
| Sr–F | 2.464 | 1 | 0.0042 | 0.0049 | 0.0071 | 0.0097 | 0.0138 | 0.0181 | 70% |
| Sr–F | 2.468 | 1 | 0.0037 | 0.0045 | 0.0065 | 0.0088 | 0.0126 | 0.0165 | 63% |
| Sr–F | 2.474 | 1 | 0.0036 | 0.0044 | 0.0065 | 0.0088 | 0.0126 | 0.0165 | 56% |
| Sr–F | 2.476 | 1 | 0.0038 | 0.0046 | 0.0067 | 0.0091 | 0.0130 | 0.0171 | 62% |
| Sr–F | 2.511 | 1 | 0.0036 | 0.0045 | 0.0066 | 0.0091 | 0.0130 | 0.0170 | 54% |
| Sr–F | 2.511 | 1 | 0.0042 | 0.0056 | 0.0086 | 0.0120 | 0.0174 | 0.0229 | 51% |
| Sr–F | 2.532 | 1 | 0.0042 | 0.0059 | 0.0092 | 0.0130 | 0.0188 | 0.0248 | 51% |
| Sr–F | 2.535 | 1 | 0.0043 | 0.0057 | 0.0088 | 0.0123 | 0.0178 | 0.0235 | 55% |
| Sr–F | 2.566 | 1 | 0.0045 | 0.0061 | 0.0095 | 0.0134 | 0.0195 | 0.0256 | 49% |
| Sr–F | 2.569 | 1 | 0.0056 | 0.0072 | 0.0114 | 0.0161 | 0.0234 | 0.0309 | 63% |
| Sr–F | 2.571 | 1 | 0.0056 | 0.0075 | 0.0120 | 0.0170 | 0.0247 | 0.0327 | 56% |
| Sr–F | 2.586 | 1 | 0.0048 | 0.0065 | 0.0102 | 0.0144 | 0.0209 | 0.0275 | 41% |
| Sr–F | 2.586 | 1 | 0.0051 | 0.0071 | 0.0114 | 0.0162 | 0.0236 | 0.0312 | 50% |
| Sr–F | 2.590 | 1 | 0.0055 | 0.0071 | 0.0110 | 0.0154 | 0.0225 | 0.0296 | 48% |
| Sr–F | 2.642 | 1 | 0.0057 | 0.0086 | 0.0142 | 0.0204 | 0.0299 | 0.0396 | 34% |
| Sr–F | 2.657 | 1 | 0.0061 | 0.0087 | 0.0141 | 0.0202 | 0.0295 | 0.0391 | 20% |
| Sr–F | 2.685 | 1 | 0.0068 | 0.0100 | 0.0166 | 0.0239 | 0.0351 | 0.0465 | 30% |
| Sr–F | 2.689 | 1 | 0.0046 | 0.0069 | 0.0113 | 0.0161 | 0.0235 | 0.0311 | 27% |
| Sr–F | 2.693 | 1 | 0.0062 | 0.0101 | 0.0173 | 0.0250 | 0.0369 | 0.0488 | 24% |
| Sr–F | 2.710 | 1 | 0.0067 | 0.0095 | 0.0158 | 0.0226 | 0.0333 | 0.0440 | 38% |
| Sr–F | 2.852 | 1 | 0.0084 | 0.0150 | 0.0266 | 0.0388 | 0.0576 | 0.0764 | 13% |
| Sr–F | 2.871 | 1 | 0.0068 | 0.0148 | 0.0270 | 0.0397 | 0.0589 | 0.0782 | −4% |
| Sr–F | 2.977 | 1 | 0.0082 | 0.0201 | 0.0376 | 0.0555 | 0.0826 | 0.1098 | −18% |

Where a shell is narrow, a measurement sees its thermal σ² and the static variance of its lengths added together. By kind, and split at any gap of over 0.2 Å, these are:

| Pair | Contacts in the primitive cell | Mean length (Å) | Static variance (Å²) | Thermal σ² at 20 K (Å²) | At 300 K | Range of lengths (Å) | Range of σ² at 300 K |
| --- | --- | --- | --- | --- | --- | --- | --- |
| V–F | 30 | 1.843 | 0.0054 | 0.0022 | 0.0028 | 1.750 to 1.983 | 0.0020 to 0.0042 |
| Sr–F | 27 | 2.586 | 0.0212 | 0.0050 | 0.0173 | 2.350 to 2.977 | 0.0057 to 0.0555 |

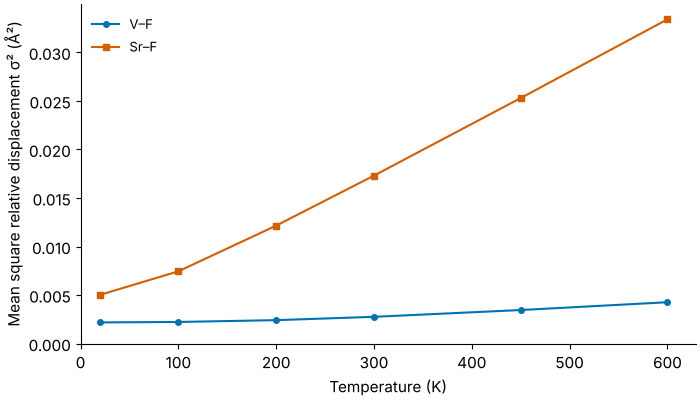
The mean σ² of each kind of near contact in S2. A stiff bond has a small value that rises slowly.

### Pair distribution

Every pair within 13.5 Å adds a Gaussian of variance σ² at its distance. With ρᵢⱼ(r) the pairs of two elements per Å and per atom, each counted from both of its atoms, ρ the atoms per Å³ and w an element's weight, G(r) = Σ wᵢ·wⱼ·ρᵢⱼ(r)/(⟨w⟩²·r) − 4πr·ρ. Here ρ = 1/13.613. For X-rays w is taken as the atomic number, and for neutrons it is the natural element's scattering length in pymatgen's table. That length is negative for V, whose pairs with the other elements give negative peaks. At 300 K, in 1/Å²:

| r (Å) | X-rays | neutrons |
| --- | --- | --- |
| 1.20 | −1.11 | −1.11 |
| 1.30 | −1.20 | −1.20 |
| 1.40 | −1.29 | −1.29 |
| 1.50 | −1.38 | −1.38 |
| 1.60 | −1.47 | −1.48 |
| 1.70 | −0.24 | −1.68 |
| 1.80 | 3.62 | −2.09 |
| 1.90 | 0.97 | −1.98 |
| 2.00 | −0.62 | −1.95 |
| 2.10 | −1.82 | −1.94 |
| 2.20 | −1.91 | −1.90 |
| 2.30 | −1.19 | −1.03 |
| 2.40 | 0.60 | 1.76 |
| 2.50 | 2.26 | 5.63 |
| 2.60 | 2.26 | 6.90 |
| 2.70 | 0.90 | 4.70 |
| 2.80 | −0.44 | 2.17 |
| 2.90 | −1.26 | 0.64 |
| 3.00 | −1.76 | −0.37 |
| 3.10 | −2.05 | −1.10 |
| 3.20 | −2.12 | −1.55 |
| 3.30 | −1.98 | −1.77 |
| 3.40 | −1.55 | −1.69 |
| 3.50 | −0.67 | −1.10 |
| 3.60 | −0.11 | −1.09 |
| 3.70 | 0.02 | −0.53 |
| 3.80 | 0.02 | −0.54 |
| 3.90 | 0.10 | −1.23 |
| 4.00 | 1.11 | −1.39 |
| 4.10 | 2.56 | −1.28 |
| 4.20 | 2.60 | −0.98 |
| 4.30 | 1.41 | −0.48 |
| 4.40 | 0.86 | 0.04 |
| 4.50 | 0.75 | 0.45 |
| 4.60 | 0.53 | 0.77 |
| 4.70 | 0.29 | 1.10 |
| 4.80 | 0.26 | 1.51 |
| 4.90 | 0.48 | 1.87 |
| 5.00 | 0.70 | 2.04 |
| 5.10 | 0.72 | 1.96 |
| 5.20 | 0.45 | 1.53 |
| 5.30 | −0.11 | 0.73 |
| 5.40 | −0.63 | −0.13 |
| 5.50 | −0.84 | −0.77 |
| 5.60 | −0.84 | −1.10 |
| 5.70 | −0.84 | −1.23 |
| 5.80 | −1.09 | −1.30 |
| 5.90 | −1.28 | −1.23 |
| 6.00 | −1.12 | −1.01 |
| 6.10 | −0.90 | −0.80 |
| 6.20 | −0.72 | −0.64 |
| 6.30 | −0.35 | −0.43 |
| 6.40 | 0.25 | −0.21 |
| 6.50 | 0.77 | −0.03 |
| 6.60 | 0.82 | 0.09 |
| 6.70 | 0.48 | 0.20 |
| 6.80 | 0.15 | 0.33 |
| 6.90 | −0.11 | 0.54 |
| 7.00 | −0.36 | 0.77 |
| 7.10 | −0.45 | 0.94 |
| 7.20 | −0.26 | 0.94 |
| 7.30 | 0.08 | 0.74 |
| 7.40 | 0.24 | 0.42 |
| 7.50 | 0.18 | 0.15 |
| 7.60 | 0.03 | −0.04 |
| 7.70 | −0.12 | −0.17 |
| 7.80 | −0.02 | −0.32 |
| 7.90 | 0.25 | −0.48 |
| 8.00 | 0.38 | −0.58 |

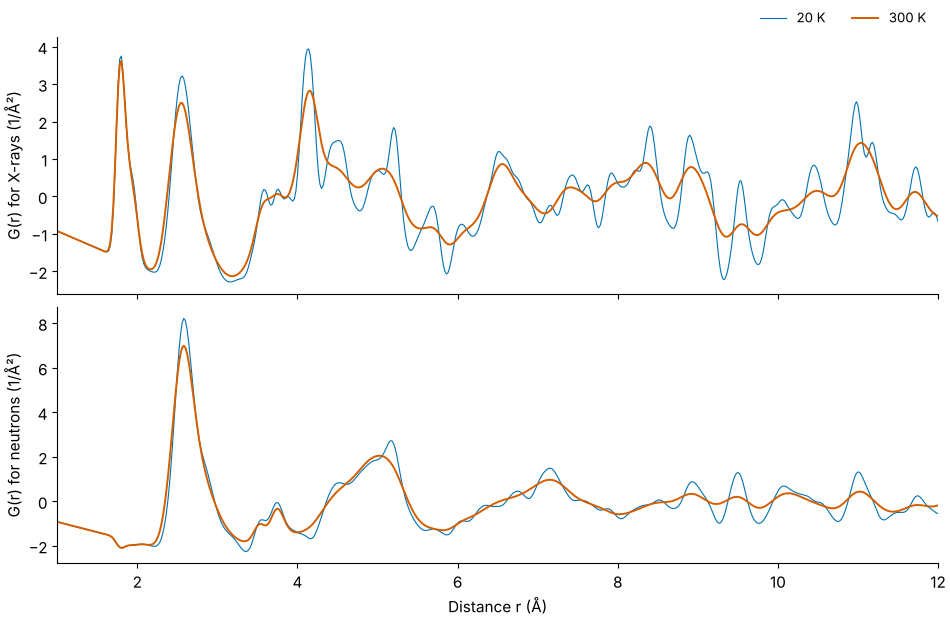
The reduced pair distribution function of S2 at 20 and 300 K, weighted for X-rays and for neutrons. The peaks' widths come from harmonic vibration alone, with no instrument's blur.

### Kinetic energies and isotopes

An atom's kinetic energy K is half of its share of every mode's energy, and its mean force constant is its mass times its mean square angular frequency. K exceeds the classical 3kT/2 by an amount that, when hot, goes as the force constant over the mass, so among one element's sites the stiffest draws the heavy isotopes most. Modes too soft to count elsewhere are given their classical energy here. For a nominal isotope one unit heavier than the element's mean mass m, whether or not it has one, ln β = (K/kT − 3/2)/(m + 1), to first order in the mass. For the first site below at 300 K that is (47.661/25.852 − 1.5)/(19.00 + 1) = 17.18×10⁻³. Between two phases at equilibrium the difference of their 1000 ln β is the vibrational part of the fractionation, per thousand. In the heaviest elements the nucleus's size matters more.

| Element | Atoms | Nearest neighbour (Å) | K at 20 K (meV) | K at 300 K | K at 600 K | Force constant (N/m) | 1000 ln β at 300 K | At 600 K |
| --- | --- | --- | --- | --- | --- | --- | --- | --- |
| F | 1 | 1.810 | 29.354 | 47.661 | 82.300 | 146 | 17.18 | 4.59 |
| F | 1 | 1.752 | 29.694 | 48.631 | 82.940 | 168 | 19.06 | 5.21 |
| F | 1 | 1.852 | 27.262 | 46.799 | 81.833 | 132 | 15.52 | 4.14 |
| F | 1 | 1.777 | 29.155 | 48.046 | 82.564 | 155 | 17.93 | 4.84 |
| F | 1 | 1.806 | 27.827 | 47.610 | 82.339 | 149 | 17.08 | 4.63 |
| F | 1 | 1.758 | 28.961 | 48.416 | 82.824 | 164 | 18.64 | 5.09 |
| F | 1 | 1.785 | 27.877 | 47.473 | 82.245 | 145 | 16.82 | 4.53 |
| F | 1 | 1.875 | 27.848 | 46.689 | 81.741 | 129 | 15.30 | 4.05 |
| F | 1 | 1.848 | 28.714 | 47.350 | 82.129 | 141 | 16.58 | 4.42 |
| F | 1 | 1.750 | 29.598 | 48.734 | 83.008 | 170 | 19.26 | 5.27 |
| F | 1 | 1.796 | 28.937 | 48.030 | 82.572 | 156 | 17.90 | 4.85 |
| F | 1 | 1.954 | 30.568 | 48.263 | 82.599 | 155 | 18.35 | 4.88 |
| F | 1 | 1.771 | 29.742 | 48.367 | 82.750 | 161 | 18.55 | 5.02 |
| F | 1 | 1.794 | 29.312 | 48.467 | 82.839 | 165 | 18.74 | 5.11 |
| F | 1 | 1.769 | 30.276 | 48.820 | 83.014 | 170 | 19.42 | 5.28 |
| F | 1 | 1.764 | 29.126 | 48.513 | 82.876 | 166 | 18.83 | 5.15 |
| F | 1 | 1.904 | 31.121 | 48.392 | 82.664 | 157 | 18.60 | 4.94 |
| F | 1 | 1.837 | 28.974 | 47.613 | 82.278 | 146 | 17.09 | 4.57 |
| F | 1 | 1.815 | 29.681 | 48.234 | 82.656 | 158 | 18.29 | 4.93 |
| F | 1 | 1.840 | 27.689 | 46.955 | 81.922 | 135 | 15.82 | 4.22 |
| F | 1 | 1.800 | 28.814 | 48.027 | 82.564 | 156 | 17.89 | 4.84 |
| F | 1 | 1.772 | 28.974 | 48.262 | 82.716 | 161 | 18.34 | 4.99 |
| F | 1 | 1.933 | 29.587 | 47.529 | 82.187 | 142 | 16.93 | 4.48 |
| F | 1 | 1.929 | 27.810 | 46.331 | 81.513 | 121 | 14.61 | 3.83 |
| F | 1 | 1.829 | 28.837 | 47.484 | 82.210 | 144 | 16.84 | 4.50 |
| F | 1 | 1.890 | 31.321 | 48.432 | 82.683 | 158 | 18.67 | 4.96 |
| V | 1 | 1.752 | 35.803 | 52.050 | 84.837 | 610 | 9.88 | 2.71 |
| V | 1 | 1.750 | 34.972 | 51.730 | 84.651 | 594 | 9.65 | 2.64 |
| V | 1 | 1.777 | 35.186 | 51.638 | 84.579 | 587 | 9.58 | 2.62 |
| V | 1 | 1.758 | 35.320 | 51.668 | 84.579 | 586 | 9.60 | 2.61 |
| V | 1 | 1.764 | 35.115 | 51.401 | 84.429 | 574 | 9.40 | 2.56 |
| Sr | 1 | 2.388 | 11.673 | 40.239 | 78.300 | 104 | 0.64 | 0.16 |
| Sr | 1 | 2.350 | 10.634 | 40.054 | 78.207 | 91 | 0.56 | 0.14 |
| Sr | 1 | 2.426 | 11.848 | 40.263 | 78.310 | 105 | 0.65 | 0.16 |

## Limits

As a test, six supercells were drawn from the harmonic phonons' own distribution of displacements, with zero-point motion. This is the rms force that the harmonic constants miss in them, as a share of the whole, at the first of 100, 300 and 600 K where it passes 40%. The test's supercell is smaller than the phonons', and has harmonic constants of its own. A large share need not shift an element's mean frequency much.

| T (K) | All atoms of S2 | F | V | Sr |
| --- | --- | --- | --- | --- |
| 300 | 31% | 34% | 26% | 42% |
| 600 | 46% | 48% | 39% | 56% |

The motion is harmonic, so the peaks are symmetric. These values have no error bar of their own. The potential has no spins, so magnetic order, its heat capacity and its coupling to the lattice are left out. In S2 46% of the rms force at 600 K isn't harmonic, so its values at that temperature and above are rough. For Sr in S2 42% of the rms force isn't harmonic at 300 K, so that element's motion is rough from there. No separate long-range electric term is added to the phonons, so the splitting of longitudinal from transverse optical modes is missing at Γ and rough near it. The Sr–F shell has no clear end, as the next distance after 2.977 Å is 3.206 Å.
